# Inelastic neutron scattering: BaTi4Ge8, polymorph S1

BaTi4Ge8 is treated as an alloy, with no charges.

The phonons here are calculated in the learned interatomic potential that was used for the structure search.

A neutron that creates a phonon loses that phonon's energy, so the scattering at each momentum transfer Q maps the spectrum. For one mode of angular frequency ω and eigenvector e, the strength is |Σ b·exp(−Q·U·Q/2)·(Q·e)/√m|²·(n + 1)·ħ/(2ω). Σ runs over the primitive cell's N atoms, b is the natural element's coherent scattering length in pymatgen's table, U the atom's mean square displacement, m its mass and n the mode's occupation. The dynamical matrix is taken at Q with the atoms' positions in its phases, so e already holds the phase factor through which the atoms interfere. S(Q, E) is the sum of the strengths in an energy bin, averaged over the directions of Q, and divided by N and by the bin's width. Modes under 0.1 THz are left out.

## Polymorph S1

The phonons are the learned potential's, from a supercell of 2054 atoms. In each of 40 shells of Q, 0.25 1/Å thick, 100 vectors were drawn at random. The table gives S(Q, E) in thousandths of fm² per meV and atom, averaged over ranges of Q in 1/Å. Empty rows are skipped. Below the optical modes the scattering comes from few of the vectors, and is the least sure. Warming fills the low modes, but its thermal factor also weakens every one-phonon line, so the warm spectrum can lie under the cold one at high energies.

| Energy (meV) | 20 K, Q 0 to 2 | 20 K, Q 2 to 4 | 20 K, Q 4 to 6 | 20 K, Q 6 to 8 | 20 K, Q 8 to 10 | 300 K, Q 2 to 10 |
| --- | --- | --- | --- | --- | --- | --- |
| 0.0 to 1.0 | 0.0 | 0.0 | 0.0 | 0.0 | 7.9 | 14.3 |
| 1.0 to 2.0 | 0.5 | 3.4 | 16.8 | 12.8 | 34.3 | 135.7 |
| 2.0 to 3.1 | 0.4 | 3.6 | 9.1 | 26.7 | 54.7 | 143.1 |
| 3.1 to 4.1 | 1.0 | 6.2 | 12.3 | 45.1 | 50.0 | 140.1 |
| 4.1 to 5.1 | 0.7 | 10.1 | 17.9 | 51.5 | 69.1 | 151.5 |
| 5.1 to 6.1 | 1.1 | 12.3 | 25.5 | 54.2 | 83.9 | 151.7 |
| 6.1 to 7.2 | 1.5 | 21.7 | 54.0 | 91.3 | 160.1 | 242.7 |
| 7.2 to 8.2 | 2.1 | 36.1 | 81.1 | 154.4 | 236.4 | 332.8 |
| 8.2 to 9.2 | 2.5 | 30.2 | 75.9 | 140.1 | 227.1 | 283.2 |
| 9.2 to 10.2 | 3.2 | 35.2 | 79.1 | 161.3 | 237.9 | 290.8 |
| 10.2 to 11.2 | 3.1 | 37.6 | 89.8 | 155.5 | 272.8 | 293.5 |
| 11.2 to 12.3 | 3.6 | 44.2 | 107.1 | 190.4 | 303.3 | 325.5 |
| 12.3 to 13.3 | 3.5 | 38.7 | 100.2 | 185.2 | 272.9 | 284.3 |
| 13.3 to 14.3 | 4.0 | 38.7 | 100.9 | 175.0 | 284.4 | 269.1 |
| 14.3 to 15.3 | 3.7 | 31.0 | 75.7 | 145.5 | 223.4 | 205.1 |
| 15.3 to 16.4 | 4.4 | 31.0 | 76.9 | 160.5 | 229.7 | 205.8 |
| 16.4 to 17.4 | 5.0 | 31.6 | 84.1 | 139.1 | 228.8 | 191.7 |
| 17.4 to 18.4 | 6.1 | 37.3 | 104.2 | 182.4 | 291.7 | 233.4 |
| 18.4 to 19.4 | 5.5 | 35.8 | 94.2 | 176.7 | 282.7 | 216.6 |
| 19.4 to 20.4 | 2.9 | 17.1 | 46.1 | 80.0 | 128.2 | 97.2 |
| 20.4 to 21.5 | 3.6 | 21.1 | 50.2 | 89.0 | 146.1 | 102.0 |
| 21.5 to 22.5 | 5.2 | 20.6 | 63.4 | 111.6 | 171.3 | 118.6 |
| 22.5 to 23.5 | 4.2 | 17.0 | 55.1 | 96.0 | 151.9 | 102.9 |
| 23.5 to 24.5 | 5.5 | 21.5 | 60.5 | 130.1 | 197.2 | 124.9 |
| 24.5 to 25.6 | 4.5 | 17.8 | 49.2 | 97.9 | 153.2 | 96.1 |
| 25.6 to 26.6 | 4.0 | 17.4 | 48.6 | 92.5 | 147.9 | 93.6 |
| 26.6 to 27.6 | 3.6 | 13.6 | 39.3 | 79.1 | 123.8 | 77.0 |
| 27.6 to 28.6 | 1.6 | 9.3 | 24.3 | 46.9 | 68.6 | 43.6 |
| 28.6 to 29.6 | 1.8 | 13.7 | 35.4 | 70.3 | 105.3 | 64.6 |
| 29.6 to 30.7 | 1.8 | 14.4 | 39.4 | 74.8 | 115.9 | 69.0 |
| 30.7 to 31.7 | 1.7 | 12.8 | 35.7 | 66.2 | 94.5 | 57.9 |
| 31.7 to 32.7 | 1.0 | 11.0 | 29.4 | 55.9 | 88.1 | 50.3 |
| 32.7 to 33.7 | 0.7 | 9.9 | 24.6 | 46.8 | 76.3 | 42.5 |
| 33.7 to 34.8 | 0.5 | 10.1 | 25.4 | 46.2 | 69.9 | 41.0 |
| 34.8 to 35.8 | 0.4 | 6.5 | 17.4 | 32.1 | 48.8 | 27.8 |
| 35.8 to 36.8 | 0.2 | 3.5 | 11.0 | 20.1 | 28.5 | 16.8 |
| 38.8 to 39.9 | 0.2 | 2.9 | 8.1 | 14.4 | 22.9 | 12.2 |

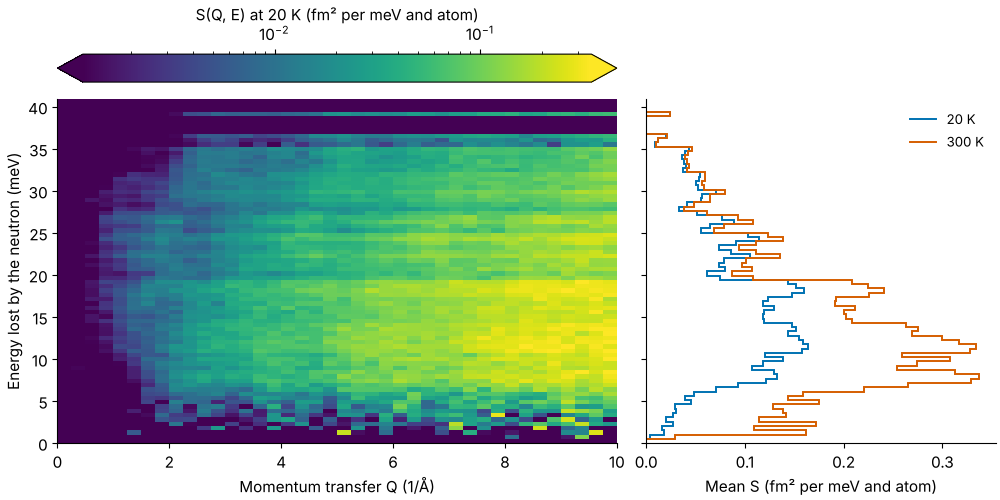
The coherent one-phonon scattering by a powder of S1 at 20 K (left, on a logarithmic scale), and its mean over Q from 2 to 10 1/Å at two temperatures (right). The speckle comes from sampling 100 vectors in each shell of Q.

These are the peaks of the mean spectrum at 20 K. A peak is a bin, 0.51 meV wide, that stands over three combined standard errors above the dip between it and any higher one. The search starts after the first bin that lies wholly above 0.1 THz, and at most the ten highest are listed.

| Energy (meV) | THz | S (fm² per meV and atom) | Standard error of S over ten batches of directions |
| --- | --- | --- | --- |
| 7.9 | 1.92 | 0.1325 | ±0.0053 |
| 11.5 | 2.78 | 0.1635 | ±0.0039 |
| 16.1 | 3.89 | 0.1296 | ±0.0026 |
| 18.1 | 4.39 | 0.1602 | ±0.0032 |
| 22.2 | 5.38 | 0.1051 | ±0.0024 |
| 24.3 | 5.87 | 0.1142 | ±0.0023 |
| 26.3 | 6.36 | 0.0884 | ±0.0029 |
| 29.9 | 7.23 | 0.0703 | ±0.0017 |
| 35.0 | 8.47 | 0.0432 | ±0.0012 |
| 39.1 | 9.45 | 0.0241 | ±0.0005 |

## Limits

The bars cover the sampling alone. Incoherent scattering, absorption, scattering by several phonons and the modes' widths are left out, as is which Q and E an instrument can reach.
